# Band edges against the vacuum: Sr4Cu8Si5Se3O24, polymorph S12

The nominal charges in Sr4Cu8Si5Se3O24 are Sr +2, Cu +1, Si +4, Se +4 and O -2.

## Set-up

The slabs are cut from polymorph S12, as DFT relaxed it. The slabs are those of the surface energies, with the same indices.

A crystal's levels have no zero of their own, so a slab ties them to the vacuum. A thin slab's own levels are moved by its faces and by confinement, so the crystal's edges are carried into it instead, by the potential at the cores of the atoms in its middle. The ionisation energy runs from the valence top to the vacuum, and the electron affinity from the conduction bottom. Both depend on the face, through its dipole.

## The crystal

In r²SCAN+rVV10 on a 4×3×2 mesh, VASP printed the potential at each atom's core, and the levels at the k-points of the two edges:

```
 average (electrostatic) potential at core
       1-119.3157       2-120.8213       3-120.0850       4-119.0158       5-120.5497
       6-120.9768       7-120.1333       8-120.6683       9-119.8887      10-120.1197
      11-120.4927      12-120.8753      13-121.1683      14-121.1698      15-119.8855
      16-120.6245      17-120.9966      18-119.9163      19-120.8979      20-121.0398
      21-120.4691      22-120.6090      23-119.4100      24-120.1721      25 -88.4639
      26 -88.0329      27 -88.3030      28 -88.4334      29 -88.1810      30 -59.8068
      31 -59.0036      32 -59.3240      33 -58.8737      34 -59.5332      35 -59.6866
      36 -59.2580      37 -59.3600      38 -61.2765      39 -61.8508      40 -61.3417
      41 -60.7361      42 -60.1598      43 -60.3272      44 -61.0921

 k-point    11 :       0.0000    0.3333    0.5000
  band No.  band energies     occupation 
    153       4.2222      2.00000
    154       4.2860      2.00000
    155       4.5722      2.00000
    156       6.6786      0.00000
    157       6.8606      0.00000
    158       6.9203      0.00000

 k-point     8 :       0.0000    0.0000    0.5000
  band No.  band energies     occupation 
    153       4.2022      2.00000
    154       4.2558      2.00000
    155       4.5562      2.00000
    156       6.4897      0.00000
    157       6.8155      0.00000
    158       6.9650      0.00000
```

The highest filled level is 4.572 eV and the lowest empty one 6.490, on the crystal's own zero. The band structure of this state, which has more k-points and is given with its DFT results, found its top 0.000 eV above the mesh's, so at 4.572 eV, and a gap of 1.918.

## The (100) face

The slab has 88 atoms in 2 repeats of the crystal, and as cut is 13.9 Å thick. No thicker one was run in DFT.

This is VASP's electrostatic energy of an electron, averaged over planes, on the slab's own zero. Each pair is a height above the slab's middle in Å and the energy in eV.

```
−14.14 3.851; −13.64 3.850; −13.14 3.850; −12.64 3.850; −12.14 3.850; −11.64 3.850; −11.14 3.851; −10.64 3.851; −10.14 3.851; −9.64 3.851; −9.14 3.848; −8.64 3.835; −8.14 3.773; −7.64 3.459; −7.14 1.783; −6.64 −1.442; −6.14 −4.963; −5.64 −6.893; −5.14 −6.036; −4.64 −5.297; −4.14 −6.781; −3.64 −4.988; −3.14 −3.307; −2.64 −3.629; −2.14 −5.734; −1.64 −6.759; −1.14 −4.849; −0.64 −1.475; −0.14 −3.367; 0.36 −4.659; 0.86 −5.402; 1.36 −6.469; 1.86 −4.555; 2.36 −4.294; 2.86 −6.705; 3.36 −3.716; 3.86 −3.461; 4.36 −4.634; 4.86 −7.245; 5.36 −5.779; 5.86 −0.979; 6.36 1.324; 6.86 1.298; 7.36 3.104; 7.86 4.109; 8.36 4.283; 8.86 4.317; 9.36 4.325; 9.86 4.327; 10.36 4.328; 10.86 4.329; 11.36 4.329; 11.86 4.330; 12.36 4.330; 12.86 4.330; 13.36 4.330; 13.86 4.331; 14.36 4.331
```

The vacuum level, read 1.5 Å from the cell's edge, is 3.850 eV below the slab and 4.330 above it. It changes by 0.000 eV over the next 0.7 Å inward.

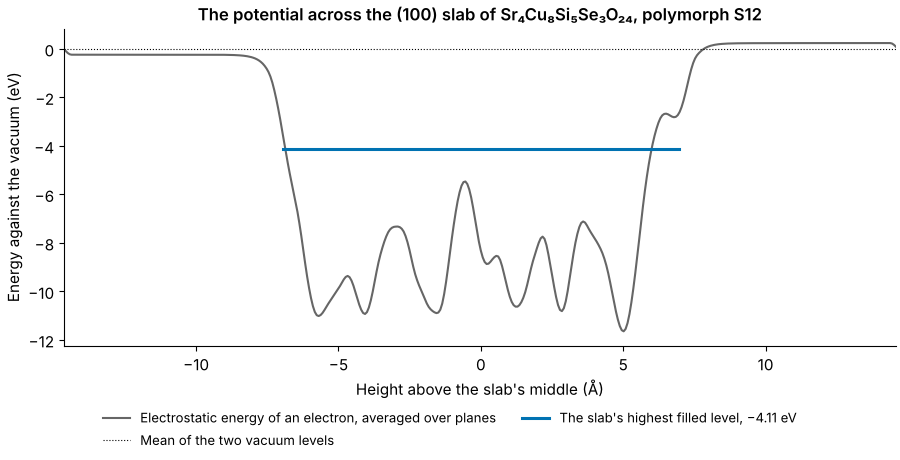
The potential across the (100) slab in r²SCAN+rVV10, with the slab's own highest filled level. The step at the cell's edge is the dipole correction.

VASP printed the potential at each atom's core, and the levels at the k-points of the slab's highest filled one and its lowest empty one:

```
 average (electrostatic) potential at core
       1-125.3263       2-126.4331       3-123.5863       4-125.8473       5-124.9586
       6-125.4996       7-124.1380       8-125.3678       9-126.0676      10-125.3655
      11-125.8457      12-125.7231      13-125.8962      14-126.2268      15-125.8872
      16-124.0446      17-125.4160      18-124.2571      19-125.6979      20-124.7793
      21-125.0566      22-125.0068      23-125.2509      24-124.6307      25-126.0123
      26-125.3573      27-123.9739      28-125.7235      29-124.7432      30-125.4382
      31-124.6526      32-125.1360      33-125.9607      34-125.1688      35-125.2550
      36-125.1263      37-125.2051      38-124.9696      39-125.1756      40-123.6643
      41-124.4504      42-123.5861      43-124.2363      44-124.1416      45-123.9933
      46-124.3973      47-124.8428      48-124.1408      49 -93.0112      50 -93.0291
      51 -92.9730      52 -93.2763      53 -93.3228      54 -92.8453      55 -92.8076
      56 -92.6691      57 -92.5378      58 -92.5657      59 -65.0811      60 -64.8365
      61 -64.7078      62 -64.2304      63 -64.6501      64 -63.6741      65 -63.8488
      66 -64.2477      67 -64.5906      68 -64.3078      69 -64.0247      70 -63.9449
      71 -64.2987      72 -63.3629      73 -63.6182      74 -63.6299      75 -66.7309
      76 -66.5523      77 -66.1188      78 -66.6215      79 -65.7410      80 -65.5135
      81 -66.0621      82 -65.8130      83 -65.2498      84 -65.3117      85 -65.4943
      86 -65.5911      87 -65.4099      88 -64.9758

 k-point     4 :       0.3333    0.5000    0.0000
  band No.  band energies     occupation 
    308      -0.3967      2.00000
    309      -0.3281      2.00000
    310      -0.0204      2.00000
    311       1.4607      0.00000
    312       1.6562      0.00000
    313       1.8859      0.00000

 k-point     3 :       0.0000    0.5000    0.0000
  band No.  band energies     occupation 
    308      -0.4113      2.00000
    309      -0.3615      2.00000
    310      -0.0525      2.00000
    311       1.4115      0.00000
    312       1.5416      0.00000
    313       1.8344      0.00000
```

The potential at each atom's core, in eV, is compared with that at the same site of the crystal. The atoms marked as inner give the shift between the two zeros, and the others show how far the face's influence reaches.

| Atom | Height (Å) | In the slab | In the crystal | Shift | Inner |
| --- | --- | --- | --- | --- | --- |
| O 2 | −6.84 | −126.433 | −121.170 | −5.263 |  |
| Cu 60 | −6.60 | −64.837 | −59.533 | −5.303 |  |
| O 1 | −6.51 | −125.326 | −119.916 | −5.410 |  |
| Cu 59 | −6.42 | −65.081 | −59.807 | −5.274 |  |
| O 3 | −6.13 | −123.586 | −119.316 | −4.271 |  |
| O 4 | −5.97 | −125.847 | −120.997 | −4.851 |  |
| Sr 81 | −5.86 | −66.062 | −60.736 | −5.326 |  |
| O 6 | −5.84 | −125.500 | −120.821 | −4.678 |  |
| O 5 | −5.68 | −124.959 | −120.085 | −4.874 |  |
| Se 75 | −5.58 | −66.731 | −61.851 | −4.880 |  |
| Cu 61 | −5.36 | −64.708 | −59.324 | −5.384 |  |
| Si 49 | −5.25 | −93.011 | −88.181 | −4.830 |  |
| Si 50 | −5.21 | −93.029 | −88.303 | −4.726 |  |
| Cu 62 | −5.01 | −64.230 | −59.258 | −4.972 |  |
| O 8 | −4.82 | −125.368 | −120.550 | −4.818 |  |
| O 7 | −4.50 | −124.138 | −119.885 | −4.253 |  |
| Si 51 | −4.35 | −92.973 | −88.033 | −4.940 |  |
| Cu 63 | −4.26 | −64.650 | −59.687 | −4.963 |  |
| O 10 | −4.20 | −125.365 | −120.624 | −4.741 |  |
| O 9 | −4.19 | −126.068 | −121.168 | −4.899 |  |
| O 11 | −4.03 | −125.846 | −120.977 | −4.869 |  |
| O 14 | −3.86 | −126.227 | −120.493 | −5.734 |  |
| Se 76 | −3.74 | −66.552 | −61.276 | −5.276 |  |
| O 12 | −3.71 | −125.723 | −120.875 | −4.848 |  |
| Cu 64 | −3.69 | −63.674 | −58.874 | −4.800 |  |
| O 13 | −3.66 | −125.896 | −120.668 | −5.228 |  |
| O 15 | −3.31 | −125.887 | −121.040 | −4.847 |  |
| O 16 | −3.07 | −124.045 | −119.016 | −5.029 |  |
| Si 52 | −2.70 | −93.276 | −88.464 | −4.812 |  |
| Si 53 | −2.50 | −93.323 | −88.433 | −4.889 |  |
| Sr 82 | −2.20 | −65.813 | −61.092 | −4.721 | yes |
| O 17 | −2.11 | −125.416 | −120.133 | −5.283 | yes |
| O 18 | −2.08 | −124.257 | −119.410 | −4.847 | yes |
| Sr 83 | −1.81 | −65.250 | −60.327 | −4.923 | yes |
| O 19 | −1.62 | −125.698 | −120.898 | −4.800 | yes |
| O 20 | −1.62 | −124.779 | −119.889 | −4.891 | yes |
| O 21 | −1.46 | −125.057 | −120.120 | −4.937 | yes |
| Sr 84 | −1.44 | −65.312 | −60.160 | −5.152 | yes |
| Cu 65 | −1.28 | −63.849 | −59.004 | −4.845 | yes |
| Cu 66 | −1.18 | −64.248 | −59.360 | −4.888 | yes |
| O 22 | −1.15 | −125.007 | −120.172 | −4.835 | yes |
| O 23 | −1.15 | −125.251 | −120.469 | −4.782 | yes |
| Cu 67 | −0.16 | −64.591 | −59.807 | −4.784 | yes |
| Se 77 | −0.08 | −66.119 | −61.342 | −4.777 | yes |
| O 24 | 0.00 | −124.631 | −119.916 | −4.714 | yes |
| Cu 68 | 0.10 | −64.308 | −59.533 | −4.775 | yes |
| O 25 | 0.10 | −126.012 | −121.170 | −4.843 | yes |
| O 26 | 0.16 | −125.357 | −120.609 | −4.748 | yes |
| O 27 | 0.60 | −123.974 | −119.316 | −4.658 | yes |
| Sr 85 | 0.77 | −65.494 | −60.736 | −4.758 | yes |
| O 28 | 0.86 | −125.724 | −120.997 | −4.727 | yes |
| Cu 69 | 1.04 | −64.025 | −59.324 | −4.701 | yes |
| O 29 | 1.21 | −124.743 | −120.085 | −4.658 | yes |
| O 30 | 1.21 | −125.438 | −120.821 | −4.617 | yes |
| Se 78 | 1.30 | −66.621 | −61.851 | −4.771 | yes |
| Si 54 | 1.43 | −92.845 | −88.181 | −4.664 | yes |
| Si 55 | 1.71 | −92.808 | −88.303 | −4.505 | yes |
| Cu 70 | 1.76 | −63.945 | −59.258 | −4.687 | yes |
| O 31 | 1.83 | −124.653 | −119.885 | −4.767 | yes |
| O 32 | 2.32 | −125.136 | −120.550 | −4.586 | yes |
| Si 56 | 2.60 | −92.669 | −88.033 | −4.636 |  |
| Cu 71 | 2.60 | −64.299 | −59.687 | −4.612 |  |
| O 34 | 2.68 | −125.169 | −120.624 | −4.544 |  |
| O 33 | 2.69 | −125.961 | −121.168 | −4.792 |  |
| O 35 | 2.77 | −125.255 | −120.977 | −4.278 |  |
| O 36 | 3.04 | −125.126 | −120.875 | −4.251 |  |
| O 37 | 3.07 | −125.205 | −120.668 | −4.537 |  |
| Cu 72 | 3.09 | −63.363 | −58.874 | −4.489 |  |
| O 38 | 3.15 | −124.970 | −120.493 | −4.477 |  |
| Se 79 | 3.16 | −65.741 | −61.276 | −4.465 |  |
| O 39 | 3.61 | −125.176 | −121.040 | −4.136 |  |
| O 40 | 3.91 | −123.664 | −119.016 | −4.648 |  |
| Si 57 | 4.20 | −92.538 | −88.464 | −4.074 |  |
| Si 58 | 4.36 | −92.566 | −88.433 | −4.132 |  |
| Sr 86 | 4.46 | −65.591 | −61.092 | −4.499 |  |
| O 41 | 4.79 | −124.450 | −120.133 | −4.317 |  |
| Sr 87 | 4.85 | −65.410 | −60.327 | −5.083 |  |
| O 42 | 4.88 | −123.586 | −119.410 | −4.176 |  |
| O 43 | 5.05 | −124.236 | −120.898 | −3.338 |  |
| O 44 | 5.12 | −124.142 | −119.889 | −4.253 |  |
| Cu 73 | 5.22 | −63.618 | −59.004 | −4.615 |  |
| O 45 | 5.26 | −123.993 | −120.120 | −3.874 |  |
| Sr 88 | 5.27 | −64.976 | −60.160 | −4.816 |  |
| O 46 | 5.42 | −124.397 | −120.172 | −4.225 |  |
| Cu 74 | 5.53 | −63.630 | −59.360 | −4.270 |  |
| O 47 | 5.73 | −124.843 | −120.469 | −4.374 |  |
| Se 80 | 6.63 | −65.513 | −61.342 | −4.172 |  |
| O 48 | 6.92 | −124.141 | −120.609 | −3.532 |  |

The 30 inner atoms' mean shift is −4.788 eV, with a scatter of 0.106 about a slope that, if it went on, would drop 0.55 eV from the middle to a side.

No band edges are taken from this face, since its two sides differ, and its middle holds a field of about 0.08 V/Å, in a slab 14 Å thick. Its own highest filled level lies 3.87 and 4.35 eV under the vacuum below and above.

## The (001) face

The slab has 44 atoms in 1 repeat of the crystal, and as cut is 10.3 Å thick. No thicker one was run in DFT.

This is VASP's electrostatic energy of an electron, averaged over planes, on the slab's own zero. Each pair is a height above the slab's middle in Å and the energy in eV.

```
−12.35 5.497; −11.85 5.496; −11.35 5.496; −10.85 5.496; −10.35 5.496; −9.85 5.496; −9.35 5.495; −8.85 5.495; −8.35 5.495; −7.85 5.492; −7.35 5.480; −6.85 5.415; −6.35 5.036; −5.85 2.801; −5.35 0.269; −4.85 −1.862; −4.35 −4.450; −3.85 −3.141; −3.35 −1.724; −2.85 −4.305; −2.35 −6.578; −1.85 −4.864; −1.35 −3.444; −0.85 −1.864; −0.35 −3.635; 0.15 −6.353; 0.65 −8.757; 1.15 −7.504; 1.65 −8.448; 2.15 −6.054; 2.65 −3.445; 3.15 −5.878; 3.65 −9.682; 4.15 −7.655; 4.65 −5.884; 5.15 −5.050; 5.65 −0.497; 6.15 1.666; 6.65 2.192; 7.15 2.390; 7.65 2.485; 8.15 2.534; 8.65 2.559; 9.15 2.573; 9.65 2.579; 10.15 2.583; 10.65 2.585; 11.15 2.586; 11.65 2.587; 12.15 2.587
```

The vacuum level, read 1.5 Å from the cell's edge, is 5.496 eV below the slab and 2.587 above it. It changes by 0.002 eV over the next 0.7 Å inward.

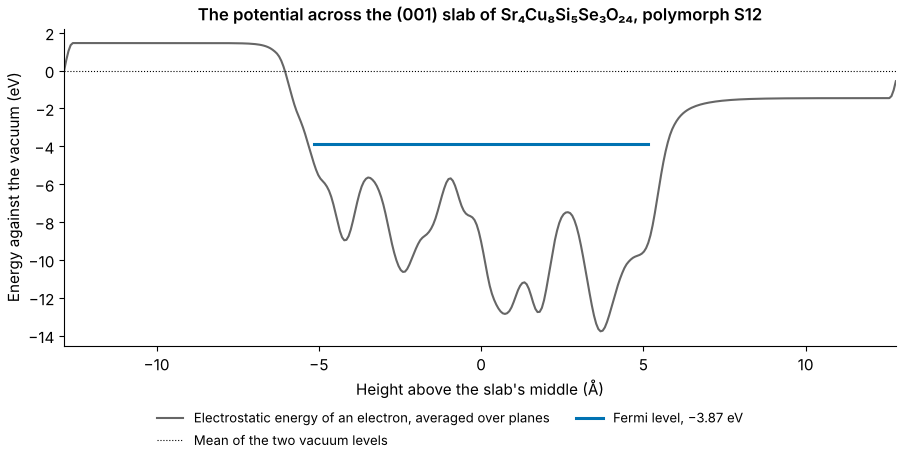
The potential across the (001) slab in r²SCAN+rVV10, with its Fermi level. The step at the cell's edge is the dipole correction.

At each point of the relaxation the driver returned the mean vacuum level and the held cores' mean potential, in eV.

| Point | Vacuum | Cores | Difference |
| --- | --- | --- | --- |
| 1 | 4.122 | −105.231 | 109.353 |
| 2 | 4.054 | −105.102 | 109.156 |
| 3 | 4.041 | −105.089 | 109.130 |

```
 E-fermi :   0.1672     XC(G=0):  -5.2231     alpha+bet : -5.1118
```

The slab's Fermi level is 0.167 eV, so its work function is 5.33 and 2.42 eV below and above. The crystal has a gap and this slab has none, so the face's own states hold the Fermi level, and it gives no band edges.

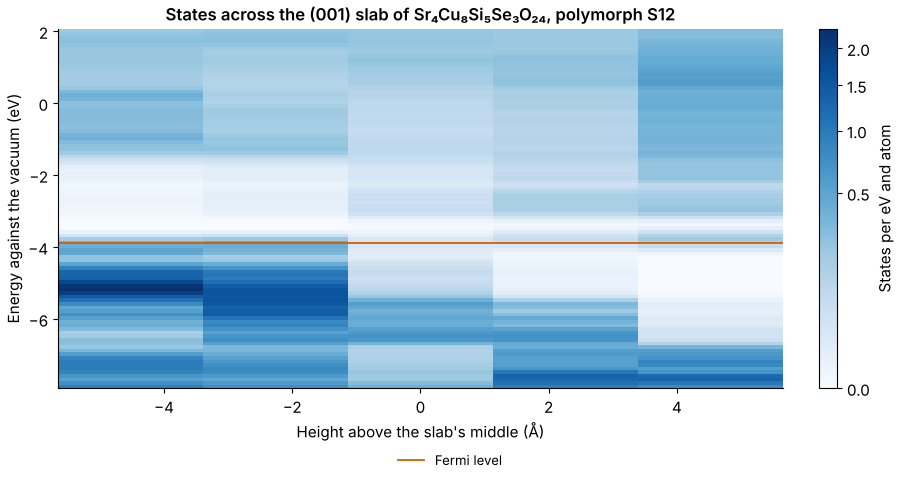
The density of states in slices across the (001) slab in r²SCAN+rVV10, counting only what lies within the atoms' spheres, with each atom shared between its two nearest slices. It comes from a 3×3×1 mesh with each level broadened by a Gaussian of 0.1 eV, so edges are blurred and a wide band can show false dips. The colour scale is stretched at its low end, so that faint states show.

## Limits

The faces are clean and in vacuum. Water, adsorbates or another termination add dipoles, which would move these levels. Spin–orbit coupling is left out, and would move an edge that lies on a heavy element. (100) gives no band edges, since its two sides differ, and its middle holds a field of about 0.08 V/Å, in a slab 14 Å thick. (001) gives no band edges, since its slab has no gap, so the face's own states set the potential inside it.
